# The orderings of Zr5Se4Xe12N24Cl12 on framework F1

The nominal charges in Zr5Se4Xe12N24Cl12 are Zr +4, Se +4, Xe +4, N -3 and Cl -1. This lists ways in which its elements can be arranged on one framework, each relaxed, atoms and cell together. These energies come from a learned interatomic potential, not from DFT, and are for static structures at zero pressure.

Framework F1 was taken from state S1. In its cell of 57 atoms, Se and Zr share sites, which gives 126 arrangements. With the shared sites taken as alike it has space group P1, and 1 symmetry operations map the cell on itself. Symmetry leaves 126 distinct ones, and all were relaxed. In 123 the atoms left the framework as they relaxed. Most random orderings don't keep this framework.

The mean cell, in Å and degrees: a 10.471, b 13.227, c 13.744, α 76.5, β 78.2, γ 85.4
Its other atoms, in fractional coordinates:
Xe 0.296 0.908 0.126
Xe 0.303 0.235 0.124
Xe 0.951 0.131 0.116
Xe 0.942 0.797 0.113
Xe 0.603 0.675 0.091
Xe 0.992 0.232 0.387
Xe 0.655 0.464 0.375
Xe 0.973 0.901 0.376
Xe 0.763 0.497 0.856
Xe 0.636 0.124 0.373
Xe 0.606 0.799 0.357
Xe 0.949 0.462 0.111
N 0.925 0.068 0.878
N 0.312 0.661 0.339
N 0.106 0.173 0.662
N 0.905 0.418 0.607
N 0.590 0.375 0.143
N 0.020 0.537 0.351
N 0.046 0.319 0.823
N 0.014 0.695 0.638
N 0.305 0.401 0.384
N 0.597 0.037 0.132
N 0.270 0.034 0.439
N 0.285 0.537 0.133
N 0.254 0.613 0.089
N 0.337 0.324 0.370
N 0.664 0.006 0.072
N 0.315 0.010 0.368
N 0.080 0.342 0.885
N 0.962 0.606 0.367
N 0.644 0.313 0.109
N 0.969 0.658 0.590
N 0.246 0.688 0.402
N 0.166 0.232 0.605
N 0.836 0.357 0.614
N 0.874 0.024 0.839
Cl 0.421 0.042 0.642
Cl 0.460 0.677 0.844
Cl 0.304 0.139 0.864
Cl 0.490 0.292 0.630
Cl 0.393 0.426 0.859
Cl 0.257 0.509 0.629
Cl 0.628 0.206 0.859
Cl 0.143 0.611 0.843
Cl 0.011 0.940 0.637
Cl 0.739 0.107 0.642
Cl 0.582 0.575 0.625
Cl 0.873 0.776 0.845
The shared sites:
1 0.509 0.145 0.759
2 0.208 0.884 0.854
3 0.326 0.779 0.620
4 0.769 0.925 0.730
5 0.116 0.792 0.752
6 0.674 0.835 0.627
7 0.375 0.572 0.728
8 0.560 0.936 0.863
9 0.442 0.859 0.742

Each line gives the elements on the shared sites in that order, the space group before relaxing if it isn't P1, the number of arrangements that symmetry makes the same as this one, the relaxed volume in Å³/atom, and the energy in meV per atom above the lowest state of Zr5Se4Xe12N24Cl12 that the search found. These are the 100 lowest of the 126, in no order.

Se Zr Se Zr Se Se Zr Zr Zr, ×1, 36.21, +77.9, left the framework
Zr Zr Zr Se Se Se Zr Zr Se, ×1, 35.21, +99.5, left the framework
Zr Se Zr Se Se Zr Se Zr Zr, ×1, 35.77, +107.5, left the framework
Zr Zr Se Zr Se Se Zr Se Zr, ×1, 32.00, +62.9, left the framework
Zr Se Zr Zr Se Se Zr Zr Se, ×1, 33.63, +69.5, left the framework
Zr Se Se Zr Se Zr Zr Zr Se, ×1, 33.28, +153.1, left the framework
Zr Se Zr Se Se Zr Zr Se Zr, ×1, 34.23, +162.3, left the framework
Zr Zr Se Se Se Zr Zr Zr Se, ×1, 35.26, +65.3, left the framework
Se Se Zr Se Se Zr Zr Zr Zr, ×1, 34.17, +179.3, left the framework
Se Se Zr Se Zr Zr Se Zr Zr, ×1, 34.73, +148.7, left the framework
Se Zr Se Zr Zr Se Zr Se Zr, ×1, 33.13, +140.3, left the framework
Se Zr Zr Se Zr Se Zr Zr Se, ×1, 34.32, +129.1, left the framework
Se Se Zr Zr Zr Se Zr Zr Se, ×1, 33.45, +90.7, left the framework
Zr Se Se Se Zr Se Zr Zr Zr, ×1, 31.63, +50.7, left the framework
Zr Se Zr Zr Zr Se Zr Se Se, ×1, 31.82, +0.8, left the framework
Zr Zr Zr Se Zr Se Zr Se Se, ×1, 34.92, +161.2, left the framework
Zr Se Se Zr Zr Zr Se Zr Se, ×1, 34.37, +147.7, left the framework
Zr Se Zr Se Zr Zr Se Se Zr, ×1, 34.58, +139.1, left the framework
Zr Zr Se Se Zr Zr Zr Se Se, ×1, 34.30, +44.9, left the framework
Zr Se Zr Zr Zr Se Se Zr Se, ×1, 35.50, +104.2, left the framework
Zr Se Se Zr Zr Zr Zr Se Se, ×1, 31.65, +0.4, left the framework
Se Se Se Zr Zr Zr Zr Zr Se, ×1, 32.08, +70.8, left the framework
Se Zr Se Se Zr Zr Zr Zr Se, ×1, 36.55, +45.4, left the framework
Zr Se Zr Se Zr Zr Se Zr Se, ×1, 35.15, +56.6, left the framework
Zr Zr Se Zr Zr Se Zr Se Se, ×1, 31.73, +0.7, left the framework
Zr Se Se Zr Zr Zr Se Se Zr, ×1, 33.37, +143.8, left the framework
Zr Zr Se Se Zr Zr Se Se Zr, ×1, 33.84, +155.5, left the framework
Se Zr Zr Se Zr Se Zr Se Zr, ×1, 35.16, +162.6, left the framework
Se Se Se Zr Zr Zr Se Zr Zr, ×1, 32.87, +148.6, left the framework
Se Zr Se Zr Zr Se Zr Zr Se, ×1, 33.15, +50.1, left the framework
Se Se Zr Zr Zr Se Se Zr Zr, ×1, 33.92, +126.2, left the framework
Se Zr Zr Se Zr Se Se Zr Zr, ×1, 33.79, +144.9, left the framework
Se Se Zr Se Zr Zr Zr Zr Se, ×1, 34.63, +159.9, left the framework
Zr Se Zr Se Zr Zr Zr Se Se, ×1, 34.50, +112.5, left the framework
Zr Zr Zr Se Zr Se Se Se Zr, ×1, 35.46, +57.8, left the framework
Zr Se Zr Zr Zr Se Se Se Zr, ×1, 33.47, +51.6, left the framework
Zr Zr Se Se Se Zr Se Zr Zr, ×1, 34.39, +156.4, left the framework
Zr Se Zr Zr Se Se Zr Se Zr, ×1, 31.96, +55.7, left the framework
Zr Zr Zr Zr Se Zr Se Se Se, ×1, 35.47, +47.4, left the framework
Zr Zr Se Zr Se Se Zr Zr Se, ×1, 33.31, +78.8, left the framework
Zr Zr Zr Se Se Se Zr Se Zr, ×1, 35.05, +132.1, left the framework
Se Zr Zr Se Se Se Zr Zr Zr, ×1, 35.44, +86.7, left the framework
Se Zr Zr Zr Se Zr Se Zr Se, ×1, 32.91, +165.2, left the framework
Se Se Zr Zr Se Se Zr Zr Zr, ×1, 38.25, +41.0, left the framework
Se Se Se Zr Se Zr Zr Zr Zr, ×1, 35.07, +84.7, left the framework
Se Zr Zr Zr Se Zr Zr Se Se, ×1, 33.87, +162.4, left the framework
Se Zr Se Se Se Zr Zr Zr Zr, ×1, 37.56, +112.3, left the framework
Zr Zr Se Se Se Zr Zr Se Zr, ×1, 33.56, +132.7, left the framework
Zr Se Zr Zr Se Se Se Zr Zr, ×1, 33.66, +137.6, left the framework
Zr Se Zr Se Se Zr Zr Zr Se, ×1, 33.50, +95.1, left the framework
Zr Zr Zr Se Se Se Se Zr Zr, ×1, 34.44, +179.0, left the framework
Zr Se Se Zr Se Zr Zr Se Zr, ×1, 34.38, +100.9, left the framework
Se Zr Zr Zr Zr Se Se Se Zr, ×1, 32.53, +123.8, left the framework
Se Se Se Se Zr Zr Zr Zr Zr, ×1, 32.15, +93.3, left the framework
Zr Se Se Se Zr Zr Zr Se Zr, ×1, 32.20, +62.0, left the framework
Zr Se Zr Se Zr Se Se Zr Zr, ×1, 36.47, +58.2, left the framework
Zr Se Se Se Zr Zr Se Zr Zr, ×1, 33.74, +152.4, left the framework
Zr Se Zr Zr Zr Zr Se Se Se, ×1, 33.76, +57.6, left the framework
Zr Zr Se Se Zr Se Zr Zr Se, ×1, 32.54, +153.0, left the framework
Zr Se Se Zr Zr Se Zr Zr Se, ×1, 31.91, +70.4, left the framework
Zr Zr Zr Se Zr Zr Se Se Se, ×1, 36.44, +94.6, left the framework
Zr Se Zr Se Zr Se Zr Se Zr, ×1, 34.92, +80.6, left the framework
Se Se Zr Se Zr Se Zr Zr Zr, ×1, 33.78, +132.2, left the framework
Se Zr Zr Se Zr Zr Se Zr Se, ×1, 33.13, +147.0, left the framework
Se Se Zr Zr Zr Zr Se Zr Se, ×1, 34.81, +154.8, left the framework
Se Se Zr Zr Se Zr Zr Zr Se, ×1, 35.30, +144.6, left the framework
Se Zr Zr Zr Se Se Se Zr Zr, ×1, 34.14, +141.4, left the framework
Se Zr Se Zr Se Zr Zr Se Zr, ×1, 34.24, +146.5, left the framework
Se Zr Zr Se Se Zr Zr Zr Se, ×1, 36.70, +114.5, left the framework
Zr Zr Zr Se Se Zr Zr Se Se, ×1, 34.76, +73.9, left the framework
Zr Zr Zr Zr Se Se Se Se Zr, ×1, 32.00, +93.2, left the framework
Zr Se Se Se Se Zr Zr Zr Zr, ×1, 33.04, +150.6, left the framework
Zr Se Zr Zr Se Zr Zr Se Se, ×1, 32.02, +165.6, left the framework
Zr Zr Zr Se Se Zr Se Zr Se, ×1, 35.31, +165.5, left the framework
Zr Se Zr Se Se Se Zr Zr Zr, ×1, 35.79, +36.8, left the framework
Zr Se Zr Zr Se Zr Se Zr Se, ×1, 34.85, +131.7, left the framework
Se Zr Zr Zr Se Se Zr Se Zr, ×1, 33.96, +130.5, left the framework
Zr Zr Zr Zr Se Se Se Zr Se, ×1, 35.11, +165.3, left the framework
Zr Zr Se Zr Se Zr Zr Se Se, ×1, 34.27, +43.3, left the framework
Se Zr Zr Se Se Zr Zr Se Zr, ×1, 34.92, +162.1, left the framework
Se Zr Se Zr Se Zr Zr Zr Se, ×1, 36.59, +67.2, left the framework
Se Zr Zr Zr Se Se Zr Zr Se, ×1, 34.95, +51.9, left the framework
Se Se Zr Zr Se Zr Se Zr Zr, ×1, 34.24, +144.1, left the framework
Zr Se Zr Zr Se Zr Se Se Zr, ×1, 33.83, +168.7, left the framework
Zr Zr Se Se Se Se Zr Zr Zr, ×1, 31.90, +165.8, left the framework
Zr Zr Zr Zr Se Se Zr Se Se, ×1, 33.18, +56.5, left the framework
Zr Zr Se Zr Se Zr Se Zr Se, ×1, 37.68, +174.3, left the framework
Zr Se Se Zr Se Se Zr Zr Zr, ×1, 35.48, +78.5, left the framework
Zr Zr Zr Se Se Zr Se Se Zr, ×1, 37.71, +93.9, left the framework
Zr Zr Zr Zr Zr Se Se Se Se, ×1, 32.15, +68.2, left the framework
Zr Se Se Se Zr Zr Zr Zr Se, ×1, 32.93, +66.6, left the framework
Se Zr Zr Zr Zr Se Se Zr Se, ×1, 34.68, +148.1, left the framework
Se Zr Se Zr Zr Zr Zr Se Se, ×1, 32.51, +121.0, left the framework
Se Zr Zr Zr Zr Se Zr Se Se, ×1, 32.99, +144.8, left the framework
Se Se Se Zr Zr Se Zr Zr Zr, ×1, 33.19, +52.7, left the framework
Se Zr Zr Se Zr Zr Se Se Zr, ×1, 36.12, +159.9, left the framework
Zr Zr Se Zr Zr Zr Se Se Se, ×1, 33.24, +144.7, left the framework
Zr Se Zr Se Zr Se Zr Zr Se, ×1, 33.82, +64.3, left the framework
Zr Se Se Zr Zr Se Zr Se Zr, ×1, 31.77, 0.0
Zr Zr Se Se Zr Se Zr Se Zr, ×1, 34.22, +91.5, left the framework

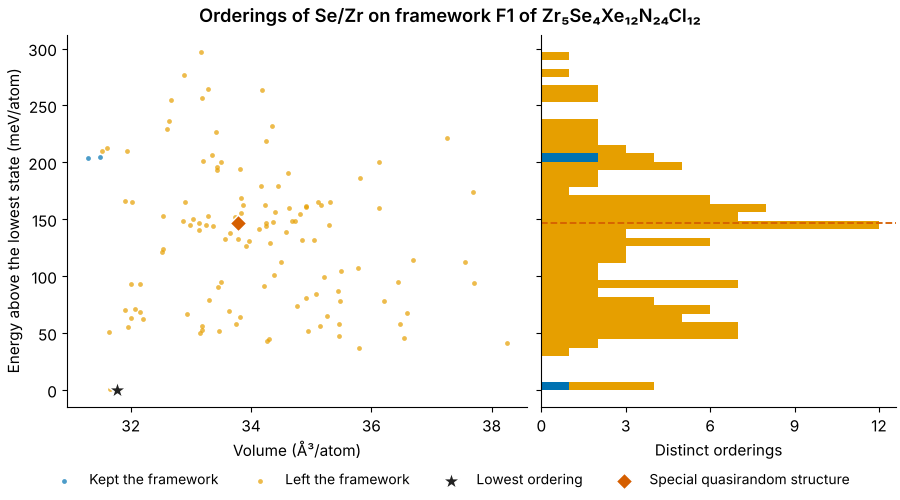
The 126 distinct orderings of Se/Zr in the 57-atom cell of framework F1 lie from 0.0 to +297.3 meV/atom once relaxed. The special quasirandom structure lies at +146.9. The mean over all arrangements is +130.8. In 123 the atoms left the framework.
